# The orderings of ZnFeNiI6 on framework F3

The nominal charges in ZnFeNiI6 are Zn +2, Fe +2, Ni +2 and I -1. This lists ways in which its elements can be arranged on one framework, each relaxed, atoms and cell together. These energies come from a learned interatomic potential, not from DFT, and are for static structures at zero pressure.

Framework F3 was taken from state S164. In its cell of 36 atoms, Fe, Ni and Zn share sites, which gives 34650 arrangements. With the shared sites taken as alike it has space group Pm, and 4 symmetry operations map the cell on itself. 823 distinct ones were relaxed. A lattice cluster expansion proposed most of them, by importance sampling, but every energy is the potential's own.

The mean cell, in Å and degrees: a 8.006, b 8.005, c 21.071, α 87.3, β 92.7, γ 119.4
Its other atoms, in fractional coordinates:
I 0.268 0.730 0.773
I 0.614 0.886 0.924
I 0.419 0.084 0.612
I 0.296 0.704 0.089
I 0.475 0.026 0.239
I 0.474 0.525 0.238
I 0.113 0.885 0.923
I 0.654 0.849 0.399
I 0.657 0.342 0.434
I 0.419 0.581 0.577
I 0.295 0.206 0.088
I 0.268 0.234 0.773
I 0.771 0.233 0.773
I 0.115 0.387 0.923
I 0.917 0.582 0.612
I 0.797 0.205 0.089
I 0.976 0.526 0.239
I 0.976 0.027 0.238
I 0.616 0.388 0.923
I 0.152 0.347 0.400
I 0.157 0.843 0.434
I 0.919 0.082 0.577
I 0.796 0.705 0.088
I 0.768 0.732 0.773
The shared sites:
1 0.442 0.059 0.848
2 0.636 0.865 0.164
3 0.442 0.559 0.848
4 0.136 0.866 0.163
5 0.735 0.266 0.549
6 0.478 0.523 0.462
7 0.942 0.559 0.848
8 0.136 0.365 0.164
9 0.942 0.059 0.848
10 0.636 0.366 0.163
11 0.234 0.767 0.550
12 0.978 0.023 0.463

Each line gives the elements on the shared sites in that order, the space group before relaxing if it isn't P1, the number of arrangements that symmetry makes the same as this one, the relaxed volume in Å³/atom, and the energy in meV per atom above the lowest state of ZnFeNiI6 that the search found. These are the 100 lowest of the 823, in no order.

Fe Fe Ni Ni Zn Fe Fe Zn Ni Ni Zn Zn, ×4, 32.82, +13.5
Ni Ni Fe Fe Zn Zn Ni Ni Fe Fe Zn Zn, Pm, ×1, 32.96, +2.5
Ni Fe Ni Ni Zn Zn Ni Fe Fe Fe Zn Zn, Cm, ×2, 32.87, +1.9
Fe Ni Ni Fe Zn Zn Fe Ni Ni Fe Zn Zn, Pm, ×1, 32.88, +2.4
Ni Zn Ni Fe Fe Zn Ni Fe Fe Ni Zn Zn, ×4, 32.91, +13.5
Ni Ni Zn Ni Zn Zn Fe Fe Fe Ni Zn Fe, ×4, 32.90, +13.5
Ni Fe Ni Fe Zn Zn Ni Fe Fe Ni Zn Zn, Cm, ×2, 32.88, +2.0
Fe Ni Fe Ni Zn Zn Fe Ni Ni Zn Zn Fe, Cm, ×2, 32.91, +13.2
Fe Ni Fe Ni Zn Fe Zn Fe Ni Ni Zn Zn, ×4, 32.84, +13.4
Ni Ni Ni Zn Zn Fe Fe Fe Ni Fe Zn Zn, ×4, 32.90, +13.5
Ni Fe Fe Ni Zn Zn Fe Ni Fe Ni Zn Zn, Cm, ×2, 32.86, +1.9
Ni Fe Ni Fe Fe Zn Fe Ni Ni Zn Zn Zn, ×4, 32.90, +13.5
Fe Ni Fe Ni Zn Zn Ni Zn Fe Ni Zn Fe, ×4, 32.88, +13.1
Fe Zn Fe Ni Zn Zn Ni Ni Fe Ni Fe Zn, ×4, 32.88, +13.1
Ni Fe Ni Fe Zn Zn Fe Zn Ni Ni Fe Zn, ×4, 32.85, +13.3
Fe Ni Fe Zn Zn Zn Fe Ni Ni Ni Zn Fe, Cm, ×2, 32.92, +13.2
Fe Zn Ni Fe Fe Zn Ni Fe Ni Ni Zn Zn, ×4, 32.84, +13.4
Ni Ni Fe Ni Zn Zn Ni Fe Fe Fe Zn Zn, ×4, 32.93, +2.4
Fe Fe Ni Zn Zn Zn Ni Fe Ni Ni Fe Zn, ×4, 32.85, +13.5
Ni Zn Fe Fe Zn Zn Ni Fe Ni Ni Fe Zn, ×4, 32.87, +13.4
Ni Fe Ni Fe Zn Fe Ni Fe Zn Ni Zn Zn, Cm, ×2, 32.91, +13.2
Ni Ni Fe Ni Zn Zn Fe Ni Fe Zn Zn Fe, ×4, 32.97, +13.2
Fe Fe Ni Ni Zn Fe Zn Fe Ni Ni Zn Zn, ×4, 32.81, +13.5
Ni Fe Fe Fe Fe Zn Ni Ni Ni Zn Zn Zn, ×4, 32.94, +13.5
Zn Fe Fe Ni Zn Zn Fe Ni Ni Ni Zn Fe, ×4, 32.85, +13.4
Fe Fe Ni Fe Zn Zn Ni Ni Ni Zn Fe Zn, ×4, 32.89, +13.5
Ni Fe Ni Fe Zn Fe Ni Fe Ni Zn Zn Zn, Cm, ×2, 32.84, +12.7
Ni Fe Ni Fe Zn Zn Ni Zn Ni Fe Zn Fe, ×4, 32.83, +12.6
Ni Fe Ni Ni Zn Zn Ni Fe Zn Fe Zn Fe, Cm, ×2, 32.89, +13.1
Zn Ni Fe Fe Fe Zn Fe Ni Ni Ni Zn Zn, ×4, 32.92, +13.5
Fe Ni Fe Ni Zn Zn Fe Ni Fe Ni Zn Zn, Pm, ×1, 32.88, +1.1
Ni Fe Ni Fe Zn Zn Ni Fe Ni Zn Zn Fe, Cm, ×2, 32.83, +12.7
Fe Fe Fe Ni Zn Zn Ni Ni Fe Ni Zn Zn, Cm, ×2, 32.89, +2.0
Zn Ni Fe Ni Fe Zn Fe Ni Ni Fe Zn Zn, ×4, 32.90, +13.5
Ni Fe Ni Fe Zn Zn Ni Fe Zn Ni Zn Fe, Cm, ×2, 32.91, +13.2
Fe Ni Zn Ni Zn Zn Ni Fe Fe Ni Zn Fe, ×4, 32.89, +13.5
Fe Ni Fe Zn Zn Zn Ni Ni Fe Ni Zn Fe, ×4, 32.96, +13.2
Ni Fe Ni Ni Zn Zn Fe Zn Fe Ni Zn Fe, ×4, 32.86, +13.5
Ni Fe Ni Fe Zn Zn Fe Ni Ni Fe Zn Zn, Cm, ×2, 32.87, +1.9
Fe Ni Ni Ni Zn Zn Ni Fe Fe Fe Zn Zn, ×4, 32.88, +2.1
Ni Fe Ni Fe Zn Zn Fe Fe Ni Ni Zn Zn, ×4, 32.81, +1.9
Fe Fe Ni Ni Fe Zn Zn Ni Fe Ni Zn Zn, ×4, 32.81, +13.4
Ni Zn Ni Ni Fe Zn Fe Fe Ni Fe Zn Zn, ×4, 32.84, +13.3
Zn Ni Fe Ni Fe Zn Fe Fe Ni Ni Zn Zn, ×4, 32.83, +13.4
Fe Fe Ni Ni Zn Zn Ni Zn Ni Fe Fe Zn, ×4, 32.82, +13.4
Ni Fe Ni Fe Fe Zn Zn Fe Ni Ni Zn Zn, ×4, 32.83, +13.0
Ni Zn Ni Ni Zn Zn Ni Fe Fe Fe Fe Zn, ×4, 32.89, +13.4
Ni Ni Fe Fe Zn Zn Fe Ni Ni Fe Zn Zn, ×4, 32.92, +2.4
Ni Fe Fe Fe Zn Zn Ni Ni Ni Fe Zn Zn, ×4, 32.92, +2.0
Ni Ni Ni Fe Zn Fe Zn Fe Ni Fe Zn Zn, ×4, 32.87, +13.1
Fe Ni Fe Zn Fe Zn Fe Ni Ni Ni Zn Zn, Cm, ×2, 32.92, +13.1
Ni Fe Fe Ni Zn Zn Fe Ni Zn Ni Fe Zn, ×4, 32.85, +13.5
Ni Fe Ni Fe Zn Fe Zn Ni Ni Fe Zn Zn, ×4, 32.86, +13.1
Fe Zn Ni Ni Zn Zn Fe Fe Ni Ni Fe Zn, ×4, 32.80, +13.5
Ni Fe Ni Ni Zn Zn Fe Zn Fe Ni Fe Zn, ×4, 32.84, +13.5
Ni Fe Ni Fe Zn Fe Fe Zn Ni Ni Zn Zn, ×4, 32.84, +13.3
Zn Ni Fe Fe Zn Fe Fe Ni Ni Ni Zn Zn, ×4, 32.90, +13.5
Ni Fe Ni Zn Zn Fe Ni Ni Fe Fe Zn Zn, ×4, 32.94, +13.5
Zn Ni Ni Ni Zn Zn Fe Fe Fe Ni Zn Fe, ×4, 32.83, +13.4
Ni Fe Ni Ni Zn Fe Fe Zn Ni Fe Zn Zn, ×4, 32.84, +13.3
Ni Fe Ni Fe Zn Zn Ni Fe Ni Zn Fe Zn, Cm, ×2, 32.85, +12.7
Fe Ni Fe Ni Zn Fe Zn Ni Fe Ni Zn Zn, ×4, 32.87, +12.7
Ni Ni Ni Fe Zn Zn Fe Fe Ni Fe Zn Zn, Cm, ×2, 32.88, +2.0
Fe Fe Ni Ni Zn Zn Ni Ni Fe Fe Zn Zn, ×4, 32.90, +2.2
Ni Fe Fe Ni Zn Zn Fe Ni Ni Fe Zn Zn, ×4, 32.89, +2.2
Fe Ni Ni Ni Fe Zn Zn Ni Fe Fe Zn Zn, ×4, 32.90, +13.5
Ni Ni Zn Ni Fe Zn Fe Fe Fe Ni Zn Zn, ×4, 32.89, +13.5
Fe Ni Ni Ni Zn Zn Fe Ni Fe Fe Zn Zn, Cm, ×2, 32.90, +2.0
Ni Fe Ni Fe Zn Zn Ni Fe Ni Fe Zn Zn, Pm, ×1, 32.84, +1.0
Ni Zn Ni Fe Zn Fe Fe Fe Ni Ni Zn Zn, ×4, 32.85, +13.4
Fe Ni Fe Ni Fe Zn Fe Ni Zn Ni Zn Zn, Cm, ×2, 32.85, +12.8
Fe Fe Ni Ni Zn Fe Zn Ni Fe Ni Zn Zn, ×4, 32.84, +13.4
Ni Fe Ni Zn Zn Zn Ni Fe Ni Fe Fe Zn, Cm, ×2, 32.84, +12.7
Ni Fe Ni Fe Zn Fe Zn Fe Ni Ni Zn Zn, ×4, 32.83, +13.0
Fe Ni Fe Ni Fe Zn Fe Ni Ni Zn Zn Zn, Cm, ×2, 32.92, +13.2
Ni Ni Ni Zn Fe Zn Ni Fe Fe Fe Zn Zn, ×4, 32.95, +13.5
Fe Ni Fe Ni Zn Zn Fe Fe Ni Ni Zn Zn, ×4, 32.84, +1.9
Ni Fe Ni Fe Fe Zn Ni Ni Zn Fe Zn Zn, ×4, 32.96, +13.2
Ni Fe Ni Fe Zn Fe Fe Ni Ni Zn Zn Zn, ×4, 32.89, +13.5
Fe Fe Ni Ni Zn Zn Ni Fe Ni Zn Zn Fe, ×4, 32.84, +13.5
Ni Fe Ni Ni Zn Zn Fe Fe Fe Ni Zn Zn, ×4, 32.84, +2.2
Fe Fe Ni Ni Zn Zn Fe Ni Ni Fe Zn Zn, ×4, 32.85, +2.2
Ni Ni Fe Ni Zn Zn Fe Ni Fe Fe Zn Zn, ×4, 32.94, +2.0
Fe Ni Ni Ni Zn Zn Fe Zn Fe Ni Fe Zn, ×4, 32.83, +13.0
Ni Ni Ni Fe Fe Zn Fe Fe Ni Zn Zn Zn, ×4, 32.91, +13.5
Ni Fe Ni Fe Zn Zn Ni Zn Ni Fe Fe Zn, ×4, 32.84, +12.6
Ni Fe Ni Zn Zn Fe Fe Ni Ni Fe Zn Zn, ×4, 32.88, +13.5
Fe Ni Ni Ni Fe Zn Fe Ni Fe Zn Zn Zn, Cm, ×2, 32.92, +13.1
Ni Fe Zn Fe Zn Fe Ni Ni Ni Fe Zn Zn, ×4, 32.95, +13.2
Ni Fe Fe Ni Zn Zn Ni Fe Fe Ni Zn Zn, Pm, ×1, 32.88, +2.4
Fe Fe Ni Ni Zn Zn Fe Fe Ni Ni Zn Zn, Pm, ×1, 32.78, +2.2
Zn Fe Ni Fe Zn Zn Ni Fe Ni Ni Fe Zn, ×4, 32.83, +13.0
Ni Fe Ni Zn Zn Zn Ni Ni Fe Fe Zn Fe, ×4, 32.96, +13.5
Fe Fe Ni Zn Zn Zn Ni Fe Ni Ni Zn Fe, ×4, 32.85, +13.5
Fe Fe Fe Ni Zn Zn Ni Ni Ni Fe Zn Zn, ×4, 32.90, +2.2
Fe Ni Fe Zn Fe Zn Ni Ni Fe Ni Zn Zn, ×4, 32.97, +13.2
Ni Fe Ni Ni Fe Zn Fe Zn Fe Ni Zn Zn, ×4, 32.84, +13.5
Fe Zn Fe Ni Zn Zn Ni Ni Fe Ni Zn Fe, ×4, 32.88, +13.1
Ni Fe Ni Fe Zn Fe Ni Zn Fe Ni Zn Zn, ×4, 32.89, +13.5
Fe Ni Fe Ni Zn Zn Fe Ni Ni Fe Zn Zn, Cm, ×2, 32.89, +2.0

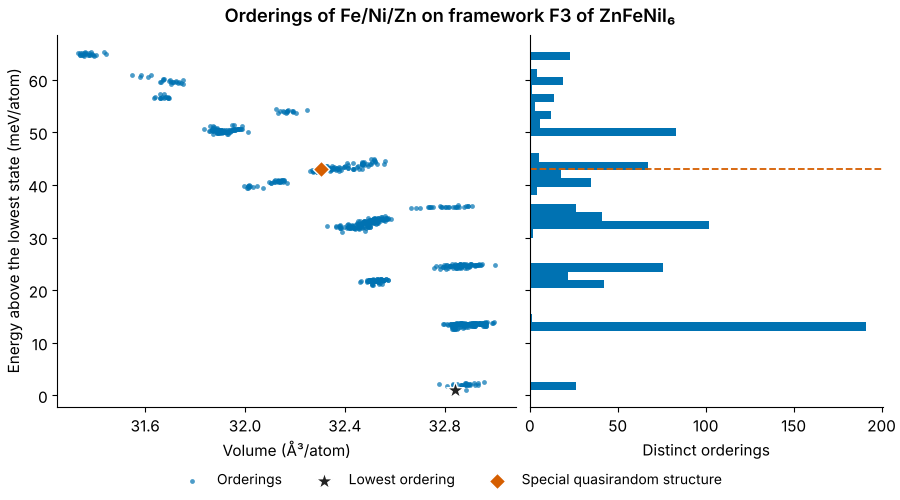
A sample of 823 orderings of Fe/Ni/Zn in the 36-atom cell of framework F3, weighted towards low energies, lies from +1.0 to +65.3 meV/atom once relaxed. The special quasirandom structure lies at +43.0.
